# Powder patterns and thermal motion: BaReMo5, polymorph F1

DFT here is VASP in r²SCAN+rVV10.

BaReMo5 is treated as an alloy, with no charges.

The phonons here are calculated in the learned interatomic potential that was used for the structure search.

A powder pattern is how a laboratory would recognise the phase. The lines' places follow from the cell by Bragg's law, λ = 2d sin θ, and their strengths from the structure factor F = Σ f·exp(−2π² g·U·g)·exp(2πi g·r), summed over the atoms. Here g is the reciprocal vector of length 1/d, r an atom's place, U its tensor of mean square displacements, and f its scattering strength. For X-rays f starts at the atomic number and falls with sin θ/λ, and for neutrons it's a fixed length, which doesn't grow with the atomic number. Both come from standard tables for neutral, natural atoms. The wavelength is set to λ = 1.5406 Å (copper Kα₁) throughout.

Polymorph F1 is an ensemble of orderings. Patterns were simulated for ordering F1-1 (P4mm, 42 atoms) and ordering F1-345 (Pmm2, 42 atoms), which stand for 65% and 33% of its weight at 300 K, each for itself and for any uncalculated orderings that are assigned to it. The drawn pattern is their sum with those weights. Each is a periodic ordering, so disorder within a crystal isn't included.

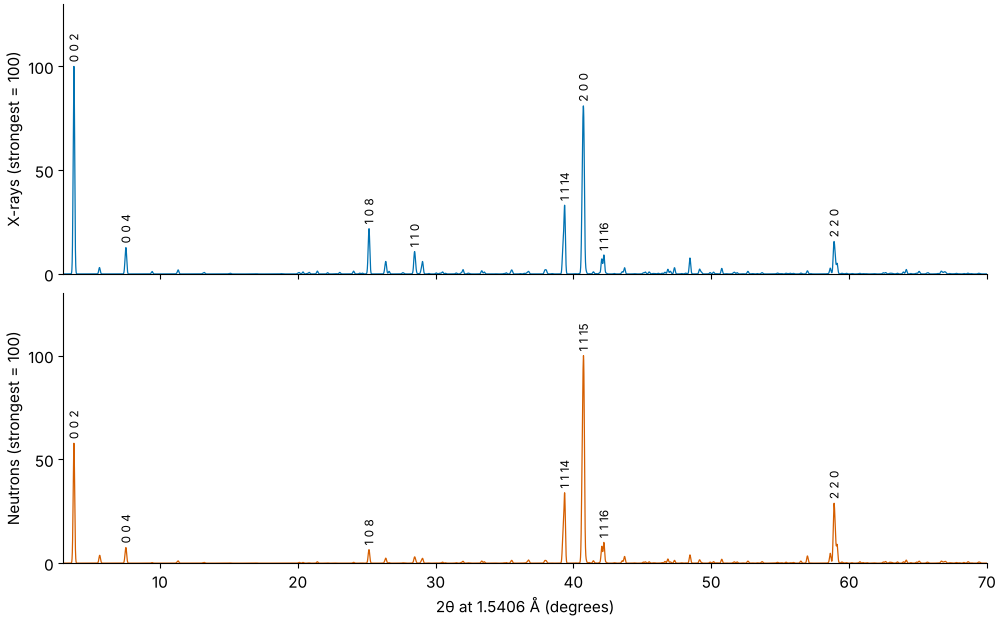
The calculated powder pattern of ordering F1-1 and ordering F1-345, added by their weights as separate crystallites, for X-rays (top) and neutrons (bottom). Lines are given a full width of 0.12°, and some strong peaks are labelled, in the conventional cell of ordering F1-1, by the reflection that adds the most at their top.

## Ordering F1-1

DFT's static cell, in P4mm, has a = 4.424, b = 4.424 and c = 46.574 Å, with α = 90.0°, β = 90.0° and γ = 90.0°. The thermal strain comes from the learned potential's phonons in twelve strained cells. To first order it is the elastic compliance times Σ E·γ/V, where E is a mode's energy with its zero-point part, γ its Grüneisen tensor and V the volume. At 300 K that gives 0.16%, 0.16% and 0.55% along a, b and c. The cell then has a = 4.432, b = 4.432 and c = 46.829 Å, with α = 90.0°, β = 90.0° and γ = 90.0°, which is 0.9% larger in volume. The fractional coordinates are left as DFT's.

### Thermal motion

An atom of mass m has U = Σ E·e·e*/(m·ω²), averaged over the mesh's wave vectors and summed over the branches, where E is a mode's energy with its zero-point part and e the atom's part of its eigenvector. These come from the learned potential's harmonic phonons, on a mesh of 16×16×2. A finite mesh misses a little of the longest waves' motion. At 300 K the distinct sites have the following, in Å², with B = 8π²U for the mean.

| Element and Wyckoff letter | x | y | z | Least U | Middle | Greatest | Mean U | B |
| --- | --- | --- | --- | --- | --- | --- | --- | --- |
| Mo c | 0.5000 | 0.0000 | 0.8123 | 0.0029 | 0.0029 | 0.0035 | 0.0031 | 0.25 |
| Mo c | 0.5000 | 0.0000 | 0.8801 | 0.0038 | 0.0039 | 0.0043 | 0.0040 | 0.32 |
| Mo c | 0.5000 | 0.0000 | 0.7450 | 0.0028 | 0.0028 | 0.0034 | 0.0030 | 0.24 |
| Mo a | 0.0000 | 0.0000 | 0.7795 | 0.0027 | 0.0027 | 0.0036 | 0.0030 | 0.23 |
| Mo c | 0.5000 | 0.0000 | 0.6099 | 0.0028 | 0.0028 | 0.0033 | 0.0030 | 0.23 |
| Mo a | 0.0000 | 0.0000 | 0.6440 | 0.0027 | 0.0027 | 0.0033 | 0.0029 | 0.23 |
| Mo c | 0.5000 | 0.0000 | 0.6774 | 0.0028 | 0.0028 | 0.0033 | 0.0030 | 0.24 |
| Mo a | 0.0000 | 0.0000 | 0.5090 | 0.0027 | 0.0027 | 0.0033 | 0.0029 | 0.23 |
| Mo c | 0.5000 | 0.0000 | 0.5424 | 0.0028 | 0.0028 | 0.0033 | 0.0030 | 0.23 |
| Mo c | 0.5000 | 0.0000 | 0.4072 | 0.0029 | 0.0029 | 0.0035 | 0.0031 | 0.25 |
| Mo a | 0.0000 | 0.0000 | 0.4416 | 0.0028 | 0.0028 | 0.0033 | 0.0029 | 0.23 |
| Mo c | 0.5000 | 0.0000 | 0.4747 | 0.0027 | 0.0028 | 0.0033 | 0.0029 | 0.23 |
| Mo c | 0.0000 | 0.5000 | 0.3394 | 0.0038 | 0.0039 | 0.0043 | 0.0040 | 0.32 |
| Mo a | 0.0000 | 0.0000 | 0.3746 | 0.0033 | 0.0033 | 0.0034 | 0.0033 | 0.26 |
| Mo b | 0.5000 | 0.5000 | 0.8449 | 0.0033 | 0.0033 | 0.0034 | 0.0033 | 0.26 |
| Mo b | 0.5000 | 0.5000 | 0.7107 | 0.0029 | 0.0029 | 0.0032 | 0.0030 | 0.24 |
| Mo b | 0.5000 | 0.5000 | 0.7780 | 0.0028 | 0.0028 | 0.0033 | 0.0030 | 0.23 |
| Mo b | 0.5000 | 0.5000 | 0.6433 | 0.0028 | 0.0028 | 0.0032 | 0.0029 | 0.23 |
| Mo b | 0.5000 | 0.5000 | 0.5079 | 0.0027 | 0.0027 | 0.0033 | 0.0029 | 0.23 |
| Mo b | 0.5000 | 0.5000 | 0.5757 | 0.0029 | 0.0029 | 0.0032 | 0.0030 | 0.24 |
| Mo b | 0.5000 | 0.5000 | 0.4400 | 0.0027 | 0.0027 | 0.0035 | 0.0030 | 0.23 |
| Ba b | 0.5000 | 0.5000 | 0.0057 | 0.0262 | 0.0262 | 0.0362 | 0.0295 | 2.33 |
| Ba b | 0.5000 | 0.5000 | 0.1448 | 0.0297 | 0.0297 | 0.0306 | 0.0300 | 2.37 |
| Ba b | 0.5000 | 0.5000 | 0.2778 | 0.0094 | 0.0118 | 0.0118 | 0.0110 | 0.87 |
| Ba a | 0.0000 | 0.0000 | 0.9416 | 0.0093 | 0.0118 | 0.0118 | 0.0110 | 0.87 |
| Ba a | 0.0000 | 0.0000 | 0.0746 | 0.0297 | 0.0297 | 0.0307 | 0.0300 | 2.37 |
| Ba a | 0.0000 | 0.0000 | 0.2137 | 0.0261 | 0.0261 | 0.0362 | 0.0295 | 2.33 |
| Re a | 0.0000 | 0.0000 | 0.8480 | 0.0032 | 0.0032 | 0.0042 | 0.0035 | 0.28 |
| Re a | 0.0000 | 0.0000 | 0.7116 | 0.0028 | 0.0028 | 0.0034 | 0.0030 | 0.24 |
| Re a | 0.0000 | 0.0000 | 0.5765 | 0.0028 | 0.0028 | 0.0033 | 0.0030 | 0.23 |
| Re a | 0.0000 | 0.0000 | 0.3121 | 0.0046 | 0.0052 | 0.0052 | 0.0050 | 0.40 |
| Re b | 0.5000 | 0.5000 | 0.9074 | 0.0046 | 0.0052 | 0.0052 | 0.0050 | 0.40 |
| Re b | 0.5000 | 0.5000 | 0.3714 | 0.0032 | 0.0032 | 0.0043 | 0.0036 | 0.28 |

| T (K) | Mean U of Mo | Mean U of Ba | Mean U of Re |
| --- | --- | --- | --- |
| 0 | 0.0010 | 0.0024 | 0.0008 |
| 100 | 0.0014 | 0.0081 | 0.0015 |
| 200 | 0.0022 | 0.0157 | 0.0026 |
| 300 | 0.0031 | 0.0235 | 0.0039 |
| 400 | 0.0041 | 0.0313 | 0.0051 |
| 600 | 0.0061 | 0.0469 | 0.0076 |
| 900 | 0.0091 | 0.0702 | 0.0114 |

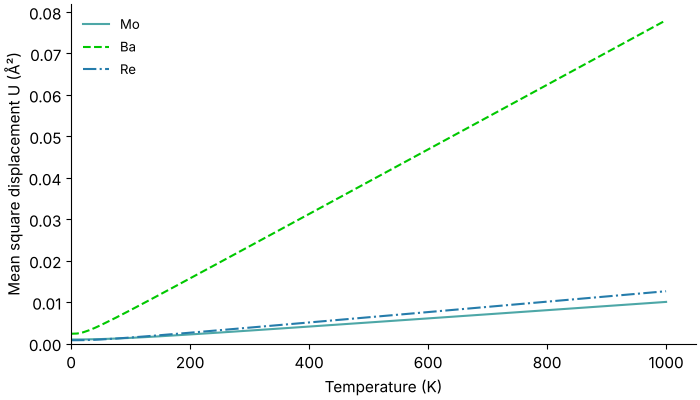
The harmonic mean square displacement along one direction in ordering F1-1, averaged over directions and over each element's atoms. What remains at 0 K is zero-point motion.

### The strongest X-ray line, worked through

For 0 0 2, d = 23.4143 Å, so 2θ = 3.77° and sin θ/λ = 0.0214 per Å. Each element's sum is over its atoms in the calculated cell of 42, and holds their phases and thermal factors.

| Element | f (electrons) | Sum, real part | Imaginary part |
| --- | --- | --- | --- |
| Mo | 41.78 | −0.138 | −3.529 |
| Ba | 55.66 | 0.248 | 1.273 |
| Re | 74.73 | −1.006 | −2.280 |

Adding f times each sum gives |F| = 255.9 electrons. The line's strength is |F|² times the number of equivalent reflections, 2, times the Lorentz and polarisation factor (1 + cos²2θ)/(sin²θ·cos θ) = 1844.9. Neutrons have the same form without the factor 1 + cos²2θ.

### Lines

From 2θ = 3.1° to 70°, 52 distinct reflections reach 1% of the strongest for X-rays or for neutrons. Reflections that overlap are listed apart.

| h k l | d (Å) | 2θ (°) | Equivalents | X-ray F (electrons) | X-ray strength (strongest = 100) | Neutron F (fm) | Neutron strength (strongest = 100) |
| --- | --- | --- | --- | --- | --- | --- | --- |
| 0 0 2 | 23.4143 | 3.77 | 2 | 255.9 | 100.0 | 39.2 | 83.6 |
| 0 0 3 | 15.6095 | 5.66 | 2 | 22.9 | 0.4 | 12.3 | 3.6 |
| 0 0 4 | 11.7071 | 7.55 | 2 | 196.2 | 14.6 | 30.2 | 12.4 |
| 0 0 5 | 9.3657 | 9.44 | 2 | 82.9 | 1.7 | 7.9 | 0.5 |
| 0 0 6 | 7.8048 | 11.33 | 2 | 128.0 | 2.7 | 18.6 | 2.1 |
| 1 0 2 | 4.3544 | 20.38 | 8 | 79.8 | 1.3 | 9.1 | 0.6 |
| 1 0 4 | 4.1447 | 21.42 | 8 | 88.3 | 1.4 | 12.1 | 1.0 |
| 1 0 7 | 3.6945 | 24.07 | 8 | 83.8 | 1.0 | 9.2 | 0.5 |
| 1 0 8 | 3.5333 | 25.18 | 8 | 428.8 | 23.9 | 44.8 | 10.2 |
| 1 0 9 | 3.3738 | 26.40 | 8 | 241.2 | 6.8 | 29.5 | 4.0 |
| 0 0 14 | 3.3449 | 26.63 | 2 | 251.1 | 1.8 | 21.6 | 0.5 |
| 1 1 0 | 3.1337 | 28.46 | 4 | 455.5 | 10.4 | 43.9 | 3.9 |
| 1 1 1 | 3.1267 | 28.52 | 8 | 166.8 | 2.8 | 19.4 | 1.5 |
| 1 1 3 | 3.0724 | 29.04 | 8 | 112.7 | 1.2 | 11.4 | 0.5 |
| 1 0 11 | 3.0701 | 29.06 | 8 | 265.8 | 6.8 | 32.0 | 4.0 |
| 1 0 13 | 2.7953 | 31.99 | 8 | 197.3 | 3.0 | 24.1 | 1.9 |
| 1 1 9 | 2.6844 | 33.35 | 8 | 150.1 | 1.6 | 21.6 | 1.4 |
| 1 0 14 | 2.6698 | 33.54 | 8 | 137.5 | 1.3 | 21.7 | 1.4 |
| 1 1 11 | 2.5237 | 35.54 | 8 | 189.1 | 2.2 | 28.7 | 2.2 |
| 1 1 12 | 2.4434 | 36.75 | 8 | 134.7 | 1.0 | 30.2 | 2.3 |
| 1 1 13 | 2.3643 | 38.03 | 8 | 215.8 | 2.5 | 30.4 | 2.2 |
| 1 1 14 | 2.2869 | 39.37 | 8 | 972.2 | 46.8 | 177.1 | 69.0 |
| 2 0 0 | 2.2158 | 40.69 | 4 | 1543.2 | 54.8 | 281.2 | 82.0 |
| 2 0 1 | 2.2134 | 40.73 | 8 | 423.3 | 8.2 | 100.6 | 20.9 |
| 1 1 15 | 2.2117 | 40.77 | 8 | 1043.6 | 49.9 | 220.0 | 100.0 |
| 2 0 2 | 2.2060 | 40.88 | 8 | 209.4 | 2.0 | 39.5 | 3.2 |
| 2 0 4 | 2.1772 | 41.44 | 8 | 159.8 | 1.1 | 29.9 | 1.8 |
| 1 1 16 | 2.1389 | 42.22 | 8 | 558.4 | 13.2 | 103.4 | 20.8 |
| 1 1 17 | 2.0689 | 43.72 | 8 | 327.3 | 4.2 | 60.2 | 6.6 |
| 1 0 21 | 1.9920 | 45.50 | 8 | 198.8 | 1.4 | 28.2 | 1.4 |
| 1 1 19 | 1.9373 | 46.86 | 8 | 303.3 | 3.1 | 50.4 | 4.1 |
| 1 0 22 | 1.9187 | 47.34 | 8 | 359.8 | 4.2 | 42.0 | 2.8 |
| 2 1 8 | 1.8772 | 48.45 | 16 | 347.8 | 7.5 | 42.2 | 5.4 |
| 2 1 9 | 1.8521 | 49.15 | 16 | 193.3 | 2.2 | 27.8 | 2.3 |
| 2 0 14 | 1.8473 | 49.29 | 8 | 198.3 | 1.2 | 19.5 | 0.6 |
| 1 1 21 | 1.8169 | 50.17 | 8 | 209.7 | 1.3 | 32.4 | 1.5 |
| 2 1 11 | 1.7967 | 50.77 | 16 | 225.4 | 2.8 | 31.2 | 2.7 |
| 1 1 22 | 1.7608 | 51.89 | 8 | 181.1 | 0.9 | 29.8 | 1.2 |
| 2 1 13 | 1.7364 | 52.67 | 16 | 172.4 | 1.5 | 23.8 | 1.5 |
| 2 1 14 | 1.7051 | 53.71 | 16 | 115.5 | 0.7 | 21.2 | 1.2 |
| 0 0 29 | 1.6148 | 56.98 | 2 | 612.2 | 2.0 | 155.5 | 7.1 |
| 2 2 0 | 1.5668 | 58.90 | 4 | 1317.6 | 17.3 | 275.7 | 42.4 |
| 2 2 1 | 1.5660 | 58.93 | 8 | 376.7 | 2.8 | 101.2 | 11.4 |
| 2 2 2 | 1.5633 | 59.04 | 8 | 188.1 | 0.7 | 39.6 | 1.7 |
| 0 0 30 | 1.5610 | 59.14 | 2 | 1168.5 | 6.7 | 246.9 | 16.9 |
| 2 1 21 | 1.4814 | 62.66 | 16 | 161.2 | 0.9 | 26.1 | 1.4 |
| 0 0 32 | 1.4634 | 63.52 | 2 | 329.8 | 0.5 | 68.7 | 1.2 |
| 2 1 22 | 1.4505 | 64.15 | 16 | 307.3 | 3.1 | 39.5 | 3.1 |
| 3 0 8 | 1.4323 | 65.07 | 8 | 297.4 | 1.4 | 39.8 | 1.5 |
| 3 1 0 | 1.4014 | 66.69 | 8 | 323.9 | 1.6 | 38.6 | 1.4 |
| 1 1 30 | 1.3972 | 66.91 | 8 | 273.4 | 1.1 | 32.7 | 1.0 |
| 2 0 27 | 1.3658 | 68.67 | 8 | 116.9 | 0.2 | 33.6 | 1.0 |

## Ordering F1-345

DFT's static cell, in Pmm2, has a = 4.418, b = 4.419 and c = 47.001 Å, with α = 90.0°, β = 90.0° and γ = 90.0°. The thermal strain comes from the learned potential's phonons in twelve strained cells. To first order it is the elastic compliance times Σ E·γ/V, where E is a mode's energy with its zero-point part, γ its Grüneisen tensor and V the volume. At 300 K that gives 0.17%, 0.17% and 0.41% along a, b and c. The cell then has a = 4.425, b = 4.426 and c = 47.193 Å, with α = 90.0°, β = 90.0° and γ = 90.0°, which is 0.8% larger in volume. The fractional coordinates are left as DFT's.

### Thermal motion

An atom of mass m has U = Σ E·e·e*/(m·ω²), averaged over the mesh's wave vectors and summed over the branches, where E is a mode's energy with its zero-point part and e the atom's part of its eigenvector. These come from the learned potential's harmonic phonons, on a mesh of 16×16×2. A finite mesh misses a little of the longest waves' motion. At 300 K the distinct sites have the following, in Å², with B = 8π²U for the mean.

| Element and Wyckoff letter | x | y | z | Least U | Middle | Greatest | Mean U | B |
| --- | --- | --- | --- | --- | --- | --- | --- | --- |
| Mo c | 0.5000 | 0.0000 | 0.1895 | 0.0030 | 0.0031 | 0.0036 | 0.0032 | 0.25 |
| Re d | 0.5000 | 0.5000 | 0.1542 | 0.0032 | 0.0032 | 0.0042 | 0.0035 | 0.28 |
| Mo c | 0.5000 | 0.0000 | 0.1227 | 0.0037 | 0.0039 | 0.0042 | 0.0039 | 0.31 |
| Mo d | 0.5000 | 0.4999 | 0.2893 | 0.0027 | 0.0027 | 0.0033 | 0.0029 | 0.23 |
| Mo c | 0.5000 | 0.9999 | 0.2563 | 0.0028 | 0.0028 | 0.0033 | 0.0030 | 0.24 |
| Mo d | 0.5000 | 0.4999 | 0.2221 | 0.0029 | 0.0029 | 0.0034 | 0.0031 | 0.24 |
| Mo c | 0.5000 | 0.9998 | 0.3906 | 0.0028 | 0.0028 | 0.0033 | 0.0029 | 0.23 |
| Mo d | 0.5000 | 0.4998 | 0.3565 | 0.0027 | 0.0027 | 0.0033 | 0.0029 | 0.23 |
| Mo c | 0.5000 | 0.9999 | 0.3234 | 0.0027 | 0.0027 | 0.0032 | 0.0029 | 0.23 |
| Mo d | 0.5000 | 0.4997 | 0.4905 | 0.0028 | 0.0028 | 0.0034 | 0.0030 | 0.24 |
| Mo c | 0.5000 | 0.9998 | 0.4574 | 0.0028 | 0.0028 | 0.0034 | 0.0030 | 0.24 |
| Re d | 0.5000 | 0.4998 | 0.4238 | 0.0028 | 0.0028 | 0.0033 | 0.0030 | 0.24 |
| Mo c | 0.5000 | 0.9996 | 0.5913 | 0.0029 | 0.0029 | 0.0036 | 0.0031 | 0.25 |
| Mo d | 0.5000 | 0.4997 | 0.5571 | 0.0029 | 0.0029 | 0.0033 | 0.0030 | 0.24 |
| Re c | 0.5000 | 0.9997 | 0.5244 | 0.0029 | 0.0029 | 0.0034 | 0.0030 | 0.24 |
| Mo b | 0.0000 | 0.4996 | 0.6585 | 0.0038 | 0.0039 | 0.0043 | 0.0040 | 0.31 |
| Mo c | 0.5000 | 0.9996 | 0.6585 | 0.0038 | 0.0039 | 0.0043 | 0.0040 | 0.31 |
| Mo d | 0.5000 | 0.4996 | 0.6234 | 0.0033 | 0.0033 | 0.0034 | 0.0033 | 0.26 |
| Ba a | 0.0000 | 0.0000 | 0.9940 | 0.0292 | 0.0292 | 0.0299 | 0.0294 | 2.33 |
| Ba a | 0.0000 | 0.9997 | 0.8539 | 0.0300 | 0.0300 | 0.0300 | 0.0300 | 2.37 |
| Ba a | 0.0000 | 0.9995 | 0.7198 | 0.0093 | 0.0118 | 0.0118 | 0.0109 | 0.86 |
| Mo b | 0.0000 | 0.5000 | 0.1895 | 0.0030 | 0.0031 | 0.0036 | 0.0032 | 0.25 |
| Mo a | 0.0000 | 0.0000 | 0.1570 | 0.0033 | 0.0033 | 0.0034 | 0.0033 | 0.26 |
| Mo b | 0.0000 | 0.5000 | 0.1227 | 0.0037 | 0.0039 | 0.0042 | 0.0039 | 0.31 |
| Mo a | 0.0000 | 0.9999 | 0.2902 | 0.0027 | 0.0027 | 0.0033 | 0.0029 | 0.23 |
| Mo b | 0.0000 | 0.4999 | 0.2563 | 0.0028 | 0.0028 | 0.0033 | 0.0030 | 0.24 |
| Re a | 0.0000 | 0.9999 | 0.2235 | 0.0029 | 0.0029 | 0.0033 | 0.0030 | 0.24 |
| Mo b | 0.0000 | 0.4998 | 0.3905 | 0.0028 | 0.0028 | 0.0033 | 0.0029 | 0.23 |
| Mo a | 0.0000 | 0.9998 | 0.3571 | 0.0027 | 0.0027 | 0.0032 | 0.0029 | 0.23 |
| Mo b | 0.0000 | 0.4999 | 0.3234 | 0.0027 | 0.0027 | 0.0032 | 0.0029 | 0.23 |
| Mo a | 0.0000 | 0.9997 | 0.4914 | 0.0028 | 0.0028 | 0.0034 | 0.0030 | 0.24 |
| Mo b | 0.0000 | 0.4998 | 0.4575 | 0.0028 | 0.0028 | 0.0033 | 0.0030 | 0.24 |
| Mo a | 0.0000 | 0.9998 | 0.4243 | 0.0029 | 0.0029 | 0.0032 | 0.0030 | 0.24 |
| Mo b | 0.0000 | 0.4996 | 0.5913 | 0.0029 | 0.0029 | 0.0035 | 0.0031 | 0.25 |
| Mo a | 0.0000 | 0.9997 | 0.5585 | 0.0028 | 0.0028 | 0.0036 | 0.0031 | 0.24 |
| Mo b | 0.0000 | 0.4997 | 0.5244 | 0.0030 | 0.0030 | 0.0032 | 0.0030 | 0.24 |
| Re d | 0.5000 | 0.4996 | 0.6855 | 0.0046 | 0.0052 | 0.0052 | 0.0050 | 0.39 |
| Mo a | 0.0000 | 0.0000 | 0.0933 | 0.0045 | 0.0061 | 0.0061 | 0.0056 | 0.44 |
| Re a | 0.0000 | 0.9996 | 0.6265 | 0.0032 | 0.0032 | 0.0042 | 0.0035 | 0.28 |
| Ba d | 0.5000 | 0.5000 | 0.0605 | 0.0103 | 0.0121 | 0.0121 | 0.0115 | 0.91 |
| Ba d | 0.5000 | 0.4998 | 0.9243 | 0.0298 | 0.0306 | 0.0306 | 0.0303 | 2.40 |
| Ba d | 0.5000 | 0.4996 | 0.7847 | 0.0263 | 0.0263 | 0.0356 | 0.0294 | 2.32 |

| T (K) | Mean U of Mo | Mean U of Re | Mean U of Ba |
| --- | --- | --- | --- |
| 0 | 0.0010 | 0.0008 | 0.0024 |
| 100 | 0.0014 | 0.0014 | 0.0081 |
| 200 | 0.0023 | 0.0024 | 0.0158 |
| 300 | 0.0032 | 0.0035 | 0.0236 |
| 400 | 0.0042 | 0.0047 | 0.0314 |
| 600 | 0.0063 | 0.0069 | 0.0471 |
| 900 | 0.0093 | 0.0104 | 0.0706 |

### The strongest X-ray line, worked through

For 0 0 2, d = 23.5964 Å, so 2θ = 3.74° and sin θ/λ = 0.0212 per Å. Each element's sum is over its atoms in the calculated cell of 42, and holds their phases and thermal factors.

| Element | f (electrons) | Sum, real part | Imaginary part |
| --- | --- | --- | --- |
| Mo | 41.78 | −0.596 | 3.161 |
| Re | 74.74 | −0.484 | 2.467 |
| Ba | 55.67 | 0.205 | −1.215 |

Adding f times each sum gives |F| = 253.7 electrons. The line's strength is |F|² times the number of equivalent reflections, 2, times the Lorentz and polarisation factor (1 + cos²2θ)/(sin²θ·cos θ) = 1873.7. Neutrons have the same form without the factor 1 + cos²2θ.

### Lines

From 2θ = 3.1° to 70°, 49 distinct reflections reach 1% of the strongest for X-rays or for neutrons. Reflections that overlap are listed apart.

| h k l | d (Å) | 2θ (°) | Equivalents | X-ray F (electrons) | X-ray strength (strongest = 100) | Neutron F (fm) | Neutron strength (strongest = 100) |
| --- | --- | --- | --- | --- | --- | --- | --- |
| 0 0 2 | 23.5964 | 3.74 | 2 | 253.7 | 100.0 | 38.5 | 77.7 |
| 0 0 3 | 15.7309 | 5.61 | 2 | 109.7 | 8.3 | 20.0 | 9.3 |
| 0 0 4 | 11.7982 | 7.49 | 2 | 181.4 | 12.7 | 28.1 | 10.4 |
| 0 0 6 | 7.8655 | 11.24 | 2 | 68.9 | 0.8 | 14.5 | 1.2 |
| 0 1 3 | 4.2609 | 20.83 | 4 | 111.0 | 1.2 | 8.3 | 0.2 |
| 1 0 7 | 3.6994 | 24.04 | 4 | 133.7 | 1.3 | 13.5 | 0.5 |
| 0 0 13 | 3.6302 | 24.50 | 2 | 179.4 | 1.1 | 14.6 | 0.3 |
| 0 1 8 | 3.5406 | 25.13 | 4 | 397.5 | 10.3 | 42.6 | 4.4 |
| 1 0 8 | 3.5399 | 25.14 | 4 | 425.9 | 11.8 | 44.9 | 4.9 |
| 0 1 9 | 3.3825 | 26.33 | 4 | 233.7 | 3.2 | 28.3 | 1.8 |
| 1 0 9 | 3.3819 | 26.33 | 4 | 172.8 | 1.8 | 23.3 | 1.2 |
| 0 0 14 | 3.3709 | 26.42 | 2 | 240.6 | 1.7 | 22.1 | 0.5 |
| 0 1 10 | 3.2286 | 27.61 | 4 | 144.5 | 1.1 | 13.7 | 0.4 |
| 1 1 0 | 3.1295 | 28.50 | 4 | 393.3 | 7.7 | 38.9 | 2.9 |
| 1 1 1 | 3.1226 | 28.56 | 8 | 184.7 | 3.4 | 20.8 | 1.6 |
| 0 1 11 | 3.0807 | 28.96 | 4 | 213.4 | 2.2 | 27.8 | 1.4 |
| 1 0 11 | 3.0803 | 28.96 | 4 | 232.0 | 2.6 | 29.0 | 1.5 |
| 1 1 11 | 2.5284 | 35.48 | 8 | 196.4 | 2.4 | 30.6 | 2.4 |
| 1 1 12 | 2.4488 | 36.67 | 8 | 165.1 | 1.6 | 28.7 | 2.0 |
| 1 1 13 | 2.3704 | 37.93 | 8 | 295.7 | 4.7 | 44.0 | 4.3 |
| 1 1 14 | 2.2935 | 39.25 | 8 | 895.4 | 40.0 | 158.6 | 52.9 |
| 1 1 15 | 2.2188 | 40.63 | 8 | 1072.5 | 53.2 | 224.8 | 100.0 |
| 0 2 0 | 2.2131 | 40.74 | 2 | 1541.9 | 27.3 | 281.1 | 38.9 |
| 2 0 0 | 2.2126 | 40.75 | 2 | 1541.7 | 27.3 | 281.1 | 38.9 |
| 0 2 1 | 2.2107 | 40.78 | 4 | 456.1 | 4.8 | 104.5 | 10.7 |
| 2 0 1 | 2.2102 | 40.79 | 4 | 453.8 | 4.7 | 104.1 | 10.6 |
| 0 2 2 | 2.2035 | 40.92 | 4 | 207.8 | 1.0 | 38.6 | 1.5 |
| 2 0 2 | 2.2029 | 40.93 | 4 | 208.1 | 1.0 | 38.7 | 1.5 |
| 1 1 16 | 2.1465 | 42.06 | 8 | 691.4 | 20.5 | 129.4 | 31.2 |
| 1 1 17 | 2.0768 | 43.54 | 8 | 274.7 | 3.0 | 50.4 | 4.5 |
| 1 1 18 | 2.0098 | 45.07 | 8 | 205.0 | 1.5 | 34.7 | 2.0 |
| 0 1 21 | 2.0039 | 45.21 | 4 | 262.3 | 1.3 | 34.8 | 1.0 |
| 1 1 19 | 1.9456 | 46.65 | 8 | 262.0 | 2.3 | 45.3 | 3.2 |
| 0 1 22 | 1.9304 | 47.04 | 4 | 327.3 | 1.8 | 38.1 | 1.1 |
| 1 0 22 | 1.9303 | 47.04 | 4 | 338.2 | 1.9 | 39.0 | 1.2 |
| 1 2 8 | 1.8766 | 48.47 | 8 | 344.9 | 3.7 | 42.2 | 2.6 |
| 2 1 8 | 1.8763 | 48.48 | 8 | 319.5 | 3.2 | 39.9 | 2.3 |
| 2 1 9 | 1.8516 | 49.17 | 8 | 188.2 | 1.1 | 26.6 | 1.0 |
| 1 1 21 | 1.8254 | 49.92 | 8 | 173.3 | 0.9 | 31.9 | 1.4 |
| 1 2 11 | 1.7974 | 50.75 | 8 | 195.5 | 1.1 | 28.1 | 1.1 |
| 0 0 29 | 1.6273 | 56.50 | 2 | 451.7 | 1.1 | 117.2 | 3.9 |
| 0 0 30 | 1.5731 | 58.64 | 2 | 1223.7 | 7.5 | 259.7 | 18.0 |
| 2 2 0 | 1.5647 | 58.98 | 4 | 1315.7 | 17.2 | 275.5 | 40.2 |
| 2 2 1 | 1.5639 | 59.02 | 8 | 406.2 | 3.3 | 105.1 | 11.7 |
| 2 2 2 | 1.5613 | 59.12 | 8 | 186.9 | 0.7 | 38.7 | 1.6 |
| 0 0 31 | 1.5223 | 60.79 | 2 | 419.4 | 0.8 | 99.9 | 2.5 |
| 2 1 21 | 1.4853 | 62.48 | 8 | 216.8 | 0.8 | 32.4 | 1.0 |
| 1 2 22 | 1.4548 | 63.94 | 8 | 286.9 | 1.4 | 36.5 | 1.3 |
| 2 1 22 | 1.4546 | 63.95 | 8 | 277.1 | 1.3 | 35.6 | 1.2 |

## Limits

Texture, absorption, anomalous scattering and diffuse scattering are left out. Each ordering is periodic, so lines that come only from its order would be weaker, broader or absent in a disordered sample.


The expansion behind the warm cell proved to hang on the size of the strains used to find it, so that cell and its lines' angles
  are rough.